# The orderings of LiAgH2O2 on framework F1

The nominal charges in LiAgH2O2 are Li +1, Ag +1, H +1 and O -2. This lists ways in which its elements can be arranged on one framework, each relaxed, atoms and cell together. These energies come from a learned interatomic potential, not from DFT, and are for static structures at zero pressure.

Framework F1 was taken from state S5. In its cell of 36 atoms, H and Li share sites, which gives 18564 arrangements. With the shared sites taken as alike it has space group P-1, and 2 symmetry operations map the cell on itself. 1490 distinct ones were relaxed. A lattice cluster expansion proposed most of them, by importance sampling, but every energy is the potential's own. In 1053 the atoms left the framework as they relaxed.

The mean cell, in Å and degrees: a 3.277, b 5.456, c 20.054, α 92.9, β 90.5, γ 81.7
Its other atoms, in fractional coordinates:
Ag 0.989 0.513 0.500
Ag 0.498 0.341 0.168
Ag 0.020 0.848 0.166
Ag 0.002 0.169 0.831
Ag 0.528 0.680 0.835
Ag 0.489 0.008 0.500
O 0.527 0.341 0.271
O 0.447 0.004 0.396
O 0.080 0.835 0.269
O 0.948 0.506 0.397
O 0.047 0.179 0.933
O 0.978 0.845 0.063
O 0.610 0.660 0.938
O 0.456 0.342 0.065
O 0.517 0.018 0.602
O 0.475 0.679 0.731
O 0.046 0.509 0.603
O 0.942 0.177 0.728
The shared sites:
1 0.234 0.640 0.277
2 0.143 0.998 0.385
3 0.486 0.986 0.287
4 0.410 0.337 0.384
5 0.828 0.339 0.286
6 0.754 0.673 0.385
7 0.759 0.471 0.943
8 0.649 0.797 0.048
9 0.994 0.804 0.957
10 0.940 0.142 0.051
11 0.349 0.170 0.946
12 0.247 0.458 0.054
13 0.281 0.336 0.611
14 0.162 0.653 0.719
15 0.577 0.661 0.620
16 0.469 0.003 0.710
17 0.852 0.040 0.617
18 0.767 0.337 0.722

Each line gives the elements on the shared sites in that order, the space group before relaxing if it isn't P1, the number of arrangements that symmetry makes the same as this one, the relaxed volume in Å³/atom, and the energy in meV per atom above the lowest state of LiAgH2O2 that the search found. These are the 100 lowest of the 1490, in no order.

Li H H Li H H Li H H Li H H H H Li Li H H, ×2, 9.68, +12.5
Li Li H H H H H Li Li H H H H Li H H Li H, ×2, 9.72, +8.7, left the framework
Li H H Li H H H H Li Li H H H H Li H H Li, P-1, ×1, 9.71, +11.8
Li Li H H H H Li H H Li H H H Li Li H H H, ×2, 9.75, +12.0
Li H H Li H H H Li Li H H H H H H Li Li H, ×2, 9.81, +14.3
Li H H Li H H H H Li Li H H Li H H Li H H, ×2, 9.73, +11.7
H Li H H Li H Li Li H H H H H Li H H Li H, ×2, 9.71, +8.7, left the framework
H H Li Li H H Li Li H H H H H Li H H Li H, ×2, 9.81, +1.8, left the framework
H Li Li H H H H H Li Li H H H H Li Li H H, ×2, 9.78, +7.9
Li H H H H Li H H Li Li H H H H Li Li H H, ×2, 9.79, +11.9, left the framework
Li Li H H H H Li H H H H Li H Li H H Li H, ×2, 9.82, +11.2, left the framework
H H Li Li H H H H H Li Li H H H Li Li H H, ×2, 9.81, +11.3
H H Li Li H H H H Li H H Li H Li H H Li H, ×2, 9.71, +8.6, left the framework
H H Li H H Li H Li Li H H H H Li H H Li H, ×2, 9.70, +11.8, left the framework
Li Li H H H H H Li H H Li H H Li H H Li H, ×2, 9.71, +8.6, left the framework
Li H H H H Li Li Li H H H H H Li H H Li H, ×2, 9.81, +11.0, left the framework
H Li Li H H H Li Li H H H H H Li H H Li H, ×2, 9.75, +6.3, left the framework
H H Li Li H H H H Li Li H H H H Li Li H H, P-1, ×1, 9.80, +1.8
H H Li Li H H Li Li H H H H H H H Li Li H, ×2, 9.70, +14.1
H Li Li H H H H H Li Li H H H Li Li H H H, ×2, 9.74, +12.0
H H Li Li H H Li H H Li H H H H Li H H Li, ×2, 9.71, +14.4
H Li H H Li H H H Li Li H H H H Li Li H H, ×2, 9.76, +8.9
H H H Li Li H Li Li H H H H H Li H H Li H, ×2, 9.78, +11.5, left the framework
Li Li H H H H H H Li Li H H Li H H Li H H, ×2, 9.71, +8.6
H Li H H Li H Li Li H H H H H H H Li Li H, ×2, 9.70, +11.7, left the framework
Li Li H H H H H H Li Li H H H H Li H H Li, ×2, 9.71, +8.6
Li Li H H H H Li H H Li H H H H Li Li H H, ×2, 9.75, +6.3
Li H H Li H H H Li Li H H H H Li H H Li H, ×2, 9.74, +12.0, left the framework
H Li H H Li H Li H H Li H H Li H H Li H H, ×2, 9.70, +11.8, left the framework
H H Li Li H H Li Li H H H H H H H H Li Li, ×2, 9.82, +11.2
H Li Li H H H H Li Li H H H H Li H H Li H, ×2, 9.67, +12.5, left the framework
H H Li Li H H Li H H Li H H H H Li Li H H, ×2, 9.72, +8.7
H H Li Li H H H H Li Li H H H H Li H H Li, ×2, 9.72, +8.6
H Li Li H H H Li H H Li H H H Li Li H H H, ×2, 9.80, +14.3
H H Li Li H H H H Li Li H H Li H H Li H H, ×2, 9.77, +8.9
Li Li H H H H Li H H Li H H H H Li H H Li, ×2, 9.75, +11.8
Li H H Li H H H H Li Li H H H Li Li H H H, ×2, 9.69, +12.5
Li Li H H H H Li Li H H H H H H H Li Li H, ×2, 9.74, +6.3, left the framework
Li Li H H H H H H Li Li H H H H Li Li H H, ×2, 9.80, +1.8
Li H H Li H H Li Li H H H H H Li H H Li H, ×2, 9.76, +7.9, left the framework
Li Li H H H H Li H H Li H H Li H H Li H H, ×2, 9.71, +11.8, left the framework
H Li H H Li H H Li H H Li H H Li H H Li H, P-1, ×1, 9.66, +14.4, left the framework
H H Li Li H H H Li H H Li H H Li H H Li H, ×2, 9.71, +8.6, left the framework
H H H H Li Li Li Li H H H H H Li H H Li H, ×2, 9.85, +13.3, left the framework
H Li Li H H H H Li H H Li H H Li H H Li H, ×2, 9.70, +11.8, left the framework
Li Li H H H H H H Li H H Li H Li H H Li H, ×2, 9.70, +11.6, left the framework
Li Li H H H H H H H Li Li H H H Li Li H H, ×2, 9.79, +12.1
H H Li H H Li H H Li Li H H H Li Li H H H, ×2, 9.75, +11.7
H H Li Li H H Li H H H H Li H Li H H Li H, ×2, 9.82, +11.0, left the framework
H H Li H H Li Li Li H H H H H Li H H Li H, ×2, 9.71, +8.6, left the framework
Li Li H H H H Li Li H H H H H Li H H Li H, ×2, 9.81, +1.9, left the framework
Li Li H H H H H H Li Li H H H Li Li H H H, ×2, 9.72, +8.6
Li H H Li H H Li Li H H H H H H H Li Li H, ×2, 9.74, +12.0, left the framework
H H Li Li H H H H Li Li H H Li Li H H H H, ×2, 9.80, +11.8
H H Li Li H H Li H H Li H H H Li Li H H H, ×2, 9.75, +11.9
H H Li Li H H H Li Li H H H H Li H H Li H, ×2, 9.75, +6.4, left the framework
H Li Li H H H Li H H Li H H H H Li Li H H, ×2, 9.74, +12.0
Li H H H H Li H H Li Li H H H Li H H Li H, ×2, 9.71, +14.7, left the framework
Li Li H H H H Li H H H H Li H H Li Li H H, ×2, 9.79, +11.9
H Li Li H H H Li Li H H H H H Li Li H H H, ×2, 9.75, +12.0
H Li Li H H H H H Li Li H H H Li H H Li H, ×2, 9.72, +8.7, left the framework
H H Li Li H H Li Li H H H H H H Li Li H H, ×2, 9.71, +4.8
H Li H H Li H Li Li H H H H H H Li Li H H, ×2, 9.71, +8.6
Li Li H H H H Li Li H H H H Li H H Li H H, ×2, 9.71, +8.7, left the framework
Li Li H H H H H Li Li H H H H H Li Li H H, ×2, 9.79, +7.9
Li Li H H H H H H Li Li H H H H H H Li Li, P-1, ×1, 9.71, +14.7, left the framework
Li Li H H H H Li Li H H H H H H Li H H Li, ×2, 9.77, +8.9
Li Li H H H H H Li Li H H H H Li Li H H H, ×2, 9.70, +14.1
Li H H Li H H H Li Li H H H H H Li Li H H, ×2, 9.75, +12.0
H H Li Li H H H H H H Li Li Li H H H H Li, ×2, 10.00, +12.2, left the framework
Li Li H H H H Li H H Li H H H Li H H Li H, ×2, 9.72, +8.7, left the framework
Li H H Li H H Li Li H H H H Li H H Li H H, ×2, 9.72, +14.4, left the framework
H Li H H Li H H H Li Li H H H Li H H Li H, P-1, ×1, 9.70, +11.6, left the framework
H Li Li H H H Li Li H H H H H H Li Li H H, ×2, 9.72, +8.6
H Li Li H H H H H Li Li H H H H H Li Li H, P-1, ×1, 9.69, +14.2
H H Li Li H H Li Li H H H H H Li Li H H H, ×2, 9.73, +8.6
H H Li Li H H H H Li H H Li H Li Li H H H, ×2, 9.70, +11.8
Li Li H H H H H Li H H Li H H H Li Li H H, ×2, 9.76, +8.9
H H H H Li Li Li Li H H H H H H Li Li H H, ×2, 9.88, +13.0
H H Li Li H H H Li H H Li H H H Li Li H H, P-1, ×1, 9.68, +11.6
H H H H Li Li Li Li H H H H Li H H H H Li, ×2, 10.00, +13.3, left the framework
H H Li H H Li Li Li H H H H H Li Li H H H, ×2, 9.73, +14.4
Li Li H H H H Li Li H H H H H Li Li H H H, ×2, 9.78, +7.9
Li H H Li H H H H Li Li H H H H H Li Li H, ×2, 9.73, +11.9, left the framework
Li Li H H H H H H Li Li H H H Li H H Li H, ×2, 9.72, +4.8, left the framework
H H Li Li H H Li Li H H H H Li Li H H H H, ×2, 9.81, +11.2
H H Li Li H H Li H H Li H H H Li H H Li H, ×2, 9.78, +7.9, left the framework
H Li Li H H H H Li Li H H H H H Li Li H H, ×2, 9.69, +14.1
H H Li Li H H H Li Li H H H H Li Li H H H, ×2, 9.68, +12.5
H H Li Li H H Li Li H H H H H H Li H H Li, ×2, 9.70, +11.6
H H Li Li H H Li Li H H H H Li H H Li H H, ×2, 9.70, +11.6, left the framework
Li Li H H H H Li Li H H H H H H Li Li H H, ×2, 9.80, +1.8
H Li H H Li H Li Li H H H H Li H H Li H H, ×2, 9.66, +14.4, left the framework
Li H H Li H H Li Li H H H H H Li Li H H H, ×2, 9.71, +14.1
Li Li H H H H H H Li Li H H H H H Li Li H, ×2, 9.71, +8.7, left the framework
H H Li Li H H Li H H H H Li H H Li Li H H, P-1, ×1, 9.71, +14.7, left the framework
H H Li H H Li Li Li H H H H H H Li Li H H, ×2, 9.70, +11.6
Li Li H H H H H H Li H H Li H H Li Li H H, ×2, 9.77, +8.9
H Li Li H H H H Li H H Li H H H Li Li H H, ×2, 9.72, +14.7
H H H H Li Li H H Li Li H H H Li H H Li H, ×2, 9.88, +13.1, left the framework

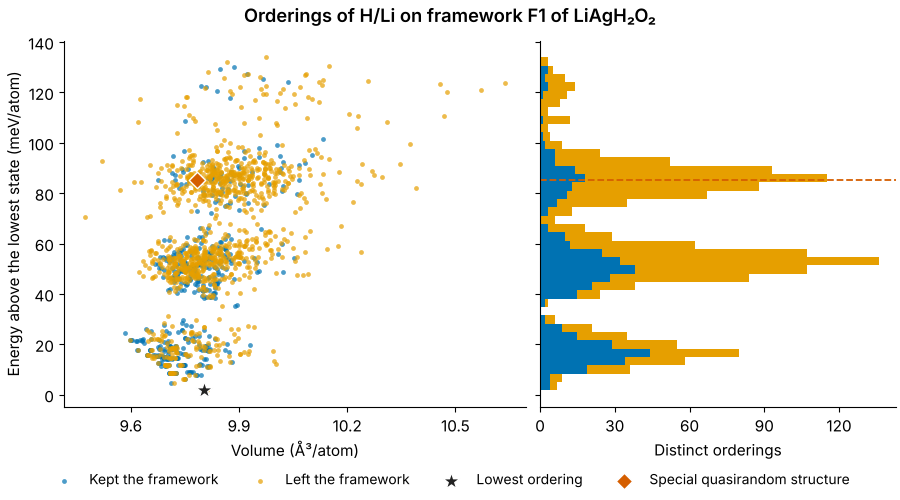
A sample of 1,490 orderings of H/Li in the 36-atom cell of framework F1, weighted towards low energies, lies from +1.8 to +133.9 meV/atom once relaxed. The special quasirandom structure lies at +85.2. In 1,053 the atoms left the framework.
